# Ion migration: RbYbAu3, polymorph S2

The nominal charges in RbYbAu3 are Rb +1, Yb +2 and Au -1.

Barriers to a vacancy's hops by the climbing-image nudged elastic band, in a learned interatomic potential that is given the cell's charge. It asks whether any ion moves easily enough to conduct. Only single vacancies are followed. Interstitials, the cost of making a vacancy, its trapping by dopants, grain boundaries and electronic conduction are left out, and the nuclei are classical. In the r²SCAN+rVV10 relaxation this structure had no gap, though a hybrid functional may open one. In a true metal the charges are only nominal, and a real vacancy would be screened. No run with vacancies was made. No barrier was checked in DFT.

## The cell

The hops below are between the numbered atoms of the cell as the potential relaxed it.

Relaxed again in the learned potential, the cell has 10 atoms, with a = 4.705, b = 4.706 and c = 15.686 Å, α = 96.2°, β = 91.9° and γ = 120.0°. Its volume is 29.754 Å³ per atom, 1.7% less than in r²SCAN+rVV10. This is the smallest cell with its shortest edges, and all directions below refer to it.

| Atom | Element | x | y | z |
| --- | --- | --- | --- | --- |
| 1 | Rb | 0.3634 | 0.3037 | 0.1457 |
| 2 | Rb | 0.6366 | 0.6963 | 0.8543 |
| 3 | Yb | 0.5419 | 0.5599 | 0.6083 |
| 4 | Yb | 0.4581 | 0.4401 | 0.3917 |
| 5 | Au | 0.8333 | 0.1668 | 0.5000 |
| 6 | Au | 0.1667 | 0.8332 | 0.5000 |
| 7 | Au | 0.2446 | 0.9449 | 0.7019 |
| 8 | Au | 0.9112 | 0.2784 | 0.7018 |
| 9 | Au | 0.0888 | 0.7216 | 0.2982 |
| 10 | Au | 0.7554 | 0.0551 | 0.2981 |

## Hops of an Rb vacancy

Taking out one Rb ion leaves a cell of charge -1, by the nominal charges, and that was given to the potential. The box was 3×4×1 cells, with 120 sites and a width of 12.2 Å. All energies are differences at one charge. In P-1 the cell's 2 Rb sites are of 1 kind, with 6 distinct hops of up to 6.5 Å. All were calculated. A longer hop, or a way through another element's sites, can be easier, so the barriers below are upper bounds in that respect.

For each hop both ends were relaxed, and a band of seven images between them was relaxed with its highest image climbing to the saddle, until no nudged force was over 0.03 eV/Å. Each band follows, with the moving ion's fractional coordinates. Energies are measured from the lowest point of all the bands, which is the vacancy's lowest form and can lie between two sites. A band can settle on a ridge or fail to converge, so those that failed, and those within 0.25 eV of the highest crossing, were tried twice more from other starts. The lowest is kept.

Hop 1 takes the ion from the site of atom 1 in cell [−1 0 0] to that of atom 1. At the highest image its neighbours are Au at 3.26, Au at 3.27, Rb at 4.15, Rb at 4.18, Au at 4.47, Au at 4.49 Å. The tries that converged had saddles at 0.450, 0.449 and 0.452 eV.

| Path (Å) | x | y | z | Energy (eV) |
| --- | --- | --- | --- | --- |
| 0.00 | -0.621 | 0.304 | 0.146 | 0.002 |
| 0.58 | -0.515 | 0.302 | 0.141 | 0.066 |
| 1.16 | -0.401 | 0.298 | 0.133 | 0.226 |
| 1.76 | -0.280 | 0.297 | 0.126 | 0.379 |
| 2.37 | -0.152 | 0.297 | 0.122 | 0.449 |
| 2.98 | -0.023 | 0.299 | 0.125 | 0.399 |
| 3.60 | 0.105 | 0.302 | 0.132 | 0.250 |
| 4.21 | 0.231 | 0.303 | 0.140 | 0.078 |
| 4.83 | 0.347 | 0.303 | 0.146 | 0.000 |

Hop 2 takes the ion from the site of atom 2 in cell [0 −1 0] to that of atom 2. At the highest image its neighbours are Au at 3.26, Au at 3.27, Rb at 4.15, Rb at 4.19, Au at 4.47, Au at 4.50 Å. The tries that converged had saddles at 0.448, 0.448 and 0.448 eV.

| Path (Å) | x | y | z | Energy (eV) |
| --- | --- | --- | --- | --- |
| 0.00 | 0.636 | -0.287 | 0.854 | 0.001 |
| 0.62 | 0.639 | -0.171 | 0.860 | 0.073 |
| 1.24 | 0.645 | -0.041 | 0.869 | 0.243 |
| 1.85 | 0.650 | 0.090 | 0.875 | 0.393 |
| 2.45 | 0.653 | 0.218 | 0.878 | 0.448 |
| 3.04 | 0.652 | 0.339 | 0.874 | 0.390 |
| 3.63 | 0.648 | 0.458 | 0.868 | 0.240 |
| 4.24 | 0.642 | 0.574 | 0.859 | 0.071 |
| 4.86 | 0.636 | 0.682 | 0.854 | 0.001 |

Hop 3 takes the ion from the site of atom 2 in cell [−1 −1 0] to that of atom 2. At the highest image its neighbours are Au at 3.25, Au at 3.26, Rb at 4.15, Rb at 4.19, Rb at 4.32, Au at 4.46 Å. The tries that converged had saddles at 0.466, 0.465 and 0.466 eV.

| Path (Å) | x | y | z | Energy (eV) |
| --- | --- | --- | --- | --- |
| 0.00 | -0.348 | -0.287 | 0.854 | 0.002 |
| 0.61 | -0.236 | -0.172 | 0.859 | 0.072 |
| 1.21 | -0.112 | -0.044 | 0.867 | 0.246 |
| 1.82 | 0.015 | 0.087 | 0.874 | 0.405 |
| 2.43 | 0.144 | 0.216 | 0.876 | 0.465 |
| 3.05 | 0.271 | 0.343 | 0.873 | 0.400 |
| 3.65 | 0.394 | 0.463 | 0.867 | 0.238 |
| 4.25 | 0.513 | 0.577 | 0.858 | 0.067 |
| 4.85 | 0.620 | 0.681 | 0.854 | 0.001 |

Hop 4 takes the ion from the site of atom 2 in cell [0 0 −1] to that of atom 1. At the highest image its neighbours are Rb at 4.36, Rb at 4.38, Rb at 4.56, Rb at 4.63, Au at 4.74, Au at 4.82 Å.

| Path (Å) | x | y | z | Energy (eV) |
| --- | --- | --- | --- | --- |
| 0.00 | 0.638 | 0.698 | -0.146 | 0.001 |
| 0.68 | 0.579 | 0.620 | -0.118 | 0.145 |
| 1.36 | 0.537 | 0.565 | -0.081 | 0.486 |
| 2.05 | 0.518 | 0.536 | -0.040 | 0.804 |
| 2.74 | 0.496 | 0.506 | 0.002 | 0.918 |
| 3.43 | 0.476 | 0.476 | 0.043 | 0.786 |
| 4.12 | 0.455 | 0.443 | 0.083 | 0.465 |
| 4.79 | 0.415 | 0.382 | 0.120 | 0.134 |
| 5.46 | 0.363 | 0.303 | 0.146 | 0.001 |

Hop 5 takes the ion from the site of atom 2 in cell [−1 −1 −1] to that of atom 1. At the highest image its neighbours are Rb at 4.28, Rb at 4.29, Rb at 4.56, Rb at 4.57, Au at 4.73, Au at 4.76 Å.

| Path (Å) | x | y | z | Energy (eV) |
| --- | --- | --- | --- | --- |
| 0.00 | -0.365 | -0.304 | -0.146 | 0.001 |
| 0.69 | -0.252 | -0.217 | -0.120 | 0.141 |
| 1.39 | -0.149 | -0.131 | -0.084 | 0.481 |
| 2.10 | -0.071 | -0.064 | -0.043 | 0.817 |
| 2.81 | 0.001 | 0.000 | -0.001 | 0.951 |
| 3.52 | 0.074 | 0.064 | 0.042 | 0.823 |
| 4.23 | 0.150 | 0.130 | 0.083 | 0.488 |
| 4.93 | 0.251 | 0.215 | 0.120 | 0.145 |
| 5.62 | 0.363 | 0.304 | 0.146 | 0.002 |

Hop 6 takes the ion from the site of atom 2 in cell [0 −1 −1] to that of atom 1. At the highest image its neighbours are Rb at 4.17, Rb at 4.17, Rb at 4.23, Rb at 4.24, Au at 4.58, Au at 4.58 Å.

| Path (Å) | x | y | z | Energy (eV) |
| --- | --- | --- | --- | --- |
| 0.00 | 0.637 | -0.307 | -0.146 | 0.001 |
| 0.77 | 0.587 | -0.225 | -0.122 | 0.165 |
| 1.55 | 0.542 | -0.140 | -0.087 | 0.551 |
| 2.34 | 0.514 | -0.065 | -0.045 | 0.936 |
| 3.12 | 0.497 | 0.001 | 0.001 | 1.096 |
| 3.90 | 0.480 | 0.066 | 0.046 | 0.928 |
| 4.68 | 0.453 | 0.140 | 0.087 | 0.543 |
| 5.44 | 0.411 | 0.224 | 0.122 | 0.165 |
| 6.19 | 0.364 | 0.307 | 0.146 | 0.001 |

A hop's forward barrier is its saddle less its start, and its backward one the saddle less its end. The last column is the furthest that any other atom ends from where it began, which is large when the hop rearranges its surroundings.

| Hop | Length (Å) | Start (eV) | Saddle (eV) | End (eV) | Forward (eV) | Back (eV) | Steps | Others move (Å) |
| --- | --- | --- | --- | --- | --- | --- | --- | --- |
| 1 | 4.70 | 0.002 | 0.449 | 0.000 | 0.448 | 0.449 | 34 | 0.15 |
| 2 | 4.71 | 0.001 | 0.448 | 0.001 | 0.447 | 0.446 | 41 | 0.08 |
| 3 | 4.71 | 0.002 | 0.465 | 0.001 | 0.464 | 0.464 | 47 | 0.07 |
| 4 | 5.08 | 0.001 | 0.918 | 0.001 | 0.917 | 0.917 | 31 | 0.10 |
| 5 | 5.21 | 0.001 | 0.951 | 0.002 | 0.949 | 0.948 | 31 | 0.10 |
| 6 | 5.65 | 0.001 | 1.096 | 0.001 | 1.095 | 1.094 | 31 | 0.10 |

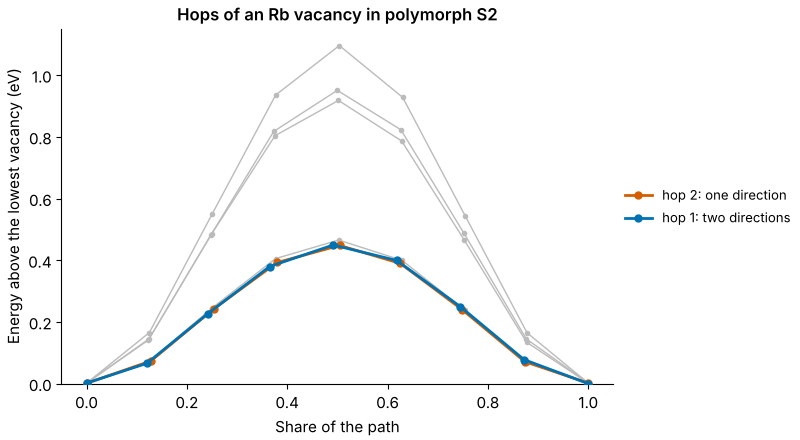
The energy along 6 hops of an Rb vacancy in polymorph S2, with a point for each image of the band. The coloured ones are those that first open a way across the crystal.

The ends also give a vacancy's energy on each kind of site. Where the lowest and highest differ, the vacancy can relax in more than one way.

| Atoms | Lowest end (eV) | Highest end (eV) |
| --- | --- | --- |
| 1 and 2 | 0.000 | 0.002 |

An easy hop may only rattle a vacancy between two sites. So the hops and their copies under the symmetry were added in order of their saddles, until they joined a site to its own image in another cell. That saddle, measured from the lowest vacancy, is the barrier to crossing the crystal.

| Crosses | Barrier (eV) | Set by hop |
| --- | --- | --- |
| along [0 1 0] | 0.448 | 2 |
| within the (0 0 1) planes | 0.449 | 1 |

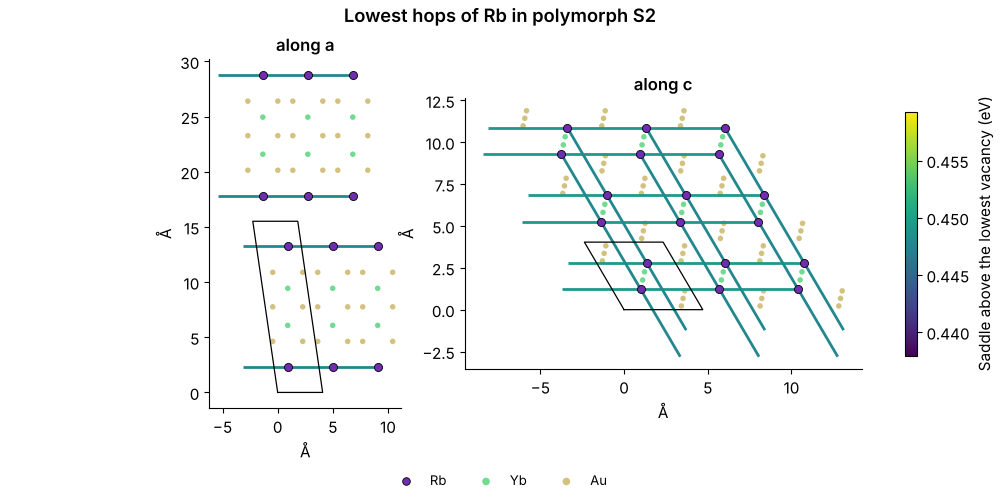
The Rb sites of polymorph S2 (outlined) and the hops between them whose saddles lie at most 0.45 eV above the lowest vacancy, drawn as straight lines and coloured by that height. They cross the crystal within the (0 0 1) planes. The black outline is the smallest cell (a, b, c = 4.70, 4.71, 15.69 Å; α, β, γ = 96°, 92°, 120°), whose axes needn't be the conventional cell's. Hops that overlap in projection may lie at different depths.

A vacancy's strain and charge reach its images, so the limiting hops were found again in 4×4×2 cells (320 sites, 16.1 Å wide). The largest of the changes in a hop's forward barrier, its backward barrier and its saddle's height above the band's lowest point is taken as the error, or 0.01 eV if it's less.

| Hop | The band's energies in the larger box (eV) | Forward and back there (eV) | In the first box (eV) |
| --- | --- | --- | --- |
| 1 | 0.000, 0.069, 0.228, 0.377, 0.443, 0.392, 0.242, 0.072, 0.001 | 0.443, 0.443 | 0.448, 0.449 |
| 2 | 0.000, 0.075, 0.246, 0.394, 0.445, 0.377, 0.223, 0.063, 0.000 | 0.445, 0.445 | 0.447, 0.446 |

An Rb vacancy crosses the crystal along [0 1 0] over 0.45 ± 0.01 eV and within the (0 0 1) planes over 0.45 ± 0.01 eV. The error is the change in the limiting hop's own barrier in a larger box,
  though a way in more directions may need an earlier row's hop too, and share its error. It leaves out any change in that hop's height above the lowest vacancy, and the potential's own error. No chain of the hops tried crosses it in the third direction.

With no vacancies put in, no diffusion of Rb through the framework was resolved in 40 ps at up to 950 K.

## Hops of a Yb vacancy

Taking out one Yb ion leaves a cell of charge -2, by the nominal charges, and that was given to the potential. The box was 3×4×1 cells, with 120 sites and a width of 12.2 Å. All energies are differences at one charge. In P-1 the cell's 2 Yb sites are of 1 kind, with 10 distinct hops of up to 6.5 Å. All were calculated. A longer hop, or a way through another element's sites, can be easier, so the barriers below are upper bounds in that respect.

For each hop both ends were relaxed, and a band of seven images between them was relaxed with its highest image climbing to the saddle, until no nudged force was over 0.03 eV/Å. Each band follows, with the moving ion's fractional coordinates. Energies are measured from the lowest point of all the bands, which is the vacancy's lowest form and can lie between two sites. A band can settle on a ridge or fail to converge, so those that failed, and those within 0.25 eV of the highest crossing, were tried twice more from other starts. The lowest is kept.

Hop 1 takes the ion from the site of atom 4 in cell [0 0 0] to that of atom 3. At the highest image its neighbours are Au at 2.87, Au at 2.87, Au at 2.87, Au at 2.87, Au at 2.87, Au at 2.88 Å. The tries that converged had saddles at 0.902, 0.902 and 0.901 eV.

| Path (Å) | x | y | z | Energy (eV) |
| --- | --- | --- | --- | --- |
| 0.00 | 0.466 | 0.451 | 0.409 | 0.000 |
| 0.42 | 0.470 | 0.456 | 0.421 | 0.038 |
| 0.86 | 0.478 | 0.469 | 0.444 | 0.287 |
| 1.31 | 0.489 | 0.485 | 0.472 | 0.706 |
| 1.77 | 0.500 | 0.500 | 0.500 | 0.901 |
| 2.21 | 0.511 | 0.516 | 0.528 | 0.708 |
| 2.65 | 0.521 | 0.531 | 0.555 | 0.304 |
| 3.09 | 0.530 | 0.544 | 0.578 | 0.043 |
| 3.55 | 0.535 | 0.551 | 0.590 | 0.001 |

Hop 2 takes the ion from the site of atom 4 in cell [−1 0 0] to that of atom 4. At the highest image its neighbours are Au at 2.86, Au at 2.87, Au at 2.87, Au at 2.87, Au at 3.51, Au at 3.54 Å. The tries that converged had saddles at 1.891, 1.891 and 1.890 eV.

| Path (Å) | x | y | z | Energy (eV) |
| --- | --- | --- | --- | --- |
| 0.00 | -0.555 | 0.440 | 0.392 | 0.000 |
| 0.99 | -0.496 | 0.436 | 0.387 | 0.242 |
| 1.97 | -0.391 | 0.431 | 0.377 | 0.858 |
| 2.95 | -0.250 | 0.424 | 0.367 | 1.547 |
| 3.94 | -0.063 | 0.419 | 0.361 | 1.890 |
| 4.94 | 0.135 | 0.424 | 0.367 | 1.572 |
| 5.95 | 0.290 | 0.431 | 0.377 | 0.866 |
| 6.96 | 0.407 | 0.437 | 0.386 | 0.229 |
| 7.96 | 0.471 | 0.440 | 0.392 | 0.001 |

Hop 3 takes the ion from the site of atom 3 in cell [0 −1 0] to that of atom 3. At the highest image its neighbours are Au at 2.87, Au at 2.87, Au at 2.87, Au at 2.87, Au at 3.51, Au at 3.54 Å. The tries that converged had saddles at 1.851, 1.850 and 1.851 eV.

| Path (Å) | x | y | z | Energy (eV) |
| --- | --- | --- | --- | --- |
| 0.00 | 0.540 | -0.451 | 0.608 | 0.003 |
| 1.01 | 0.545 | -0.381 | 0.614 | 0.263 |
| 2.02 | 0.549 | -0.263 | 0.624 | 0.918 |
| 3.01 | 0.555 | -0.108 | 0.634 | 1.559 |
| 3.98 | 0.560 | 0.086 | 0.640 | 1.850 |
| 4.96 | 0.555 | 0.270 | 0.634 | 1.535 |
| 5.93 | 0.550 | 0.409 | 0.624 | 0.897 |
| 6.92 | 0.546 | 0.514 | 0.614 | 0.256 |
| 7.91 | 0.543 | 0.571 | 0.608 | 0.002 |

Hop 4 takes the ion from the site of atom 3 in cell [−1 −1 0] to that of atom 3. At the highest image its neighbours are Au at 2.87, Au at 2.87, Au at 2.87, Au at 2.87, Au at 3.52, Au at 3.55 Å. The tries that converged had saddles at 1.836, 1.835 and 1.838 eV.

| Path (Å) | x | y | z | Energy (eV) |
| --- | --- | --- | --- | --- |
| 0.00 | -0.467 | -0.450 | 0.608 | 0.003 |
| 1.01 | -0.403 | -0.383 | 0.615 | 0.255 |
| 2.02 | -0.289 | -0.268 | 0.625 | 0.907 |
| 3.02 | -0.135 | -0.112 | 0.635 | 1.544 |
| 4.01 | 0.059 | 0.084 | 0.641 | 1.835 |
| 5.00 | 0.248 | 0.272 | 0.635 | 1.520 |
| 5.99 | 0.393 | 0.414 | 0.625 | 0.878 |
| 7.00 | 0.496 | 0.516 | 0.615 | 0.240 |
| 8.00 | 0.552 | 0.572 | 0.608 | 0.001 |

Hop 5 takes the ion from the site of atom 4 in cell [1 0 0] to that of atom 3. At the highest image its neighbours are Au at 2.70, Au at 2.70, Au at 2.98, Au at 3.02, Au at 3.04, Au at 3.04 Å.

| Path (Å) | x | y | z | Energy (eV) |
| --- | --- | --- | --- | --- |
| 0.00 | 1.460 | 0.441 | 0.393 | 0.000 |
| 1.61 | 1.429 | 0.448 | 0.404 | 0.361 |
| 3.21 | 1.378 | 0.461 | 0.421 | 1.450 |
| 4.81 | 1.229 | 0.493 | 0.460 | 3.290 |
| 6.40 | 0.991 | 0.518 | 0.504 | 4.647 |
| 7.97 | 0.749 | 0.523 | 0.547 | 3.214 |
| 9.54 | 0.611 | 0.543 | 0.581 | 1.458 |
| 11.11 | 0.568 | 0.554 | 0.597 | 0.361 |
| 12.67 | 0.541 | 0.560 | 0.607 | 0.000 |

Hop 6 takes the ion from the site of atom 4 in cell [0 −1 0] to that of atom 3. At the highest image its neighbours are Au at 2.70, Au at 2.70, Au at 3.02, Au at 3.02, Au at 3.02, Au at 3.03 Å.

| Path (Å) | x | y | z | Energy (eV) |
| --- | --- | --- | --- | --- |
| 0.00 | 0.458 | -0.563 | 0.393 | 0.000 |
| 1.71 | 0.461 | -0.522 | 0.405 | 0.347 |
| 3.41 | 0.466 | -0.468 | 0.420 | 1.355 |
| 5.11 | 0.477 | -0.294 | 0.456 | 3.028 |
| 6.82 | 0.498 | 0.005 | 0.503 | 4.506 |
| 8.53 | 0.526 | 0.308 | 0.549 | 2.983 |
| 10.23 | 0.537 | 0.474 | 0.581 | 1.336 |
| 11.91 | 0.539 | 0.525 | 0.596 | 0.345 |
| 13.59 | 0.541 | 0.562 | 0.607 | 0.000 |

Hop 7 takes the ion from the site of atom 4 in cell [−1 0 0] to that of atom 3. At the highest image its neighbours are Au at 2.70, Au at 2.70, Au at 2.98, Yb at 2.99, Au at 3.00, Au at 3.03 Å.

| Path (Å) | x | y | z | Energy (eV) |
| --- | --- | --- | --- | --- |
| 0.00 | -0.542 | 0.440 | 0.393 | 0.001 |
| 1.52 | -0.468 | 0.441 | 0.401 | 0.320 |
| 3.05 | -0.328 | 0.435 | 0.415 | 1.615 |
| 4.59 | -0.105 | 0.424 | 0.440 | 3.665 |
| 6.13 | 0.161 | 0.455 | 0.478 | 4.516 |
| 7.45 | 0.351 | 0.507 | 0.541 | 3.349 |
| 8.78 | 0.475 | 0.541 | 0.584 | 1.426 |
| 10.10 | 0.514 | 0.552 | 0.599 | 0.305 |
| 11.42 | 0.540 | 0.560 | 0.608 | 0.002 |

Hop 8 takes the ion from the site of atom 4 in cell [1 1 0] to that of atom 3. At the highest image its neighbours are Au at 2.70, Au at 2.71, Au at 2.97, Au at 2.97, Yb at 3.00, Au at 3.02 Å.

| Path (Å) | x | y | z | Energy (eV) |
| --- | --- | --- | --- | --- |
| 0.00 | 1.460 | 1.441 | 0.393 | 0.003 |
| 1.52 | 1.397 | 1.373 | 0.402 | 0.320 |
| 3.04 | 1.273 | 1.234 | 0.415 | 1.593 |
| 4.57 | 1.074 | 1.007 | 0.438 | 3.603 |
| 6.10 | 0.834 | 0.785 | 0.474 | 4.476 |
| 7.45 | 0.691 | 0.678 | 0.538 | 3.360 |
| 8.80 | 0.596 | 0.601 | 0.583 | 1.438 |
| 10.17 | 0.566 | 0.576 | 0.598 | 0.322 |
| 11.54 | 0.538 | 0.557 | 0.607 | 0.000 |

Hop 9 takes the ion from the site of atom 4 in cell [0 1 0] to that of atom 3. At the highest image its neighbours are Au at 2.70, Au at 2.71, Au at 2.97, Yb at 2.99, Au at 2.99, Au at 3.03 Å.

| Path (Å) | x | y | z | Energy (eV) |
| --- | --- | --- | --- | --- |
| 0.00 | 0.458 | 1.442 | 0.393 | 0.000 |
| 1.53 | 0.456 | 1.374 | 0.402 | 0.317 |
| 3.06 | 0.449 | 1.235 | 0.415 | 1.583 |
| 4.59 | 0.436 | 1.011 | 0.439 | 3.605 |
| 6.13 | 0.460 | 0.788 | 0.476 | 4.457 |
| 7.48 | 0.502 | 0.675 | 0.541 | 3.276 |
| 8.84 | 0.525 | 0.600 | 0.584 | 1.348 |
| 10.18 | 0.533 | 0.576 | 0.598 | 0.295 |
| 11.53 | 0.541 | 0.557 | 0.607 | 0.000 |

Hop 10 takes the ion from the site of atom 4 in cell [−1 −1 0] to that of atom 3. At the highest image its neighbours are Au at 2.70, Au at 2.70, Au at 3.01, Au at 3.01, Au at 3.06, Au at 3.06 Å.

| Path (Å) | x | y | z | Energy (eV) |
| --- | --- | --- | --- | --- |
| 0.00 | -0.543 | -0.561 | 0.393 | 0.001 |
| 1.62 | -0.506 | -0.526 | 0.403 | 0.326 |
| 3.23 | -0.444 | -0.471 | 0.418 | 1.355 |
| 4.85 | -0.258 | -0.292 | 0.454 | 3.172 |
| 6.47 | -0.004 | 0.000 | 0.500 | 4.508 |
| 8.10 | 0.254 | 0.293 | 0.547 | 3.183 |
| 9.73 | 0.445 | 0.474 | 0.582 | 1.353 |
| 11.35 | 0.506 | 0.528 | 0.597 | 0.319 |
| 12.96 | 0.542 | 0.560 | 0.607 | 0.003 |

A hop's forward barrier is its saddle less its start, and its backward one the saddle less its end. The last column is the furthest that any other atom ends from where it began, which is large when the hop rearranges its surroundings.

| Hop | Length (Å) | Start (eV) | Saddle (eV) | End (eV) | Forward (eV) | Back (eV) | Steps | Others move (Å) |
| --- | --- | --- | --- | --- | --- | --- | --- | --- |
| 1 | 3.36 | 0.000 | 0.901 | 0.001 | 0.901 | 0.901 | 50 | 0.24 |
| 2 | 4.70 | 0.000 | 1.890 | 0.001 | 1.890 | 1.890 | 37 | 0.34 |
| 3 | 4.71 | 0.003 | 1.850 | 0.002 | 1.847 | 1.848 | 50 | 0.34 |
| 4 | 4.71 | 0.003 | 1.835 | 0.001 | 1.833 | 1.835 | 43 | 0.33 |
| 5 | 5.78 | 0.000 | 4.647 | 0.000 | 4.647 | 4.647 | 83 | 0.36 |
| 6 | 5.78 | 0.000 | 4.506 | 0.000 | 4.506 | 4.506 | 96 | 0.35 |
| 7 | 5.78 | 0.001 | 4.516 | 0.002 | 4.516 | 4.514 | 94 | 0.35 |
| 8 | 5.78 | 0.003 | 4.476 | 0.000 | 4.474 | 4.476 | 95 | 0.37 |
| 9 | 5.78 | 0.000 | 4.457 | 0.000 | 4.456 | 4.456 | 86 | 0.34 |
| 10 | 5.78 | 0.001 | 4.508 | 0.003 | 4.507 | 4.505 | 105 | 0.34 |

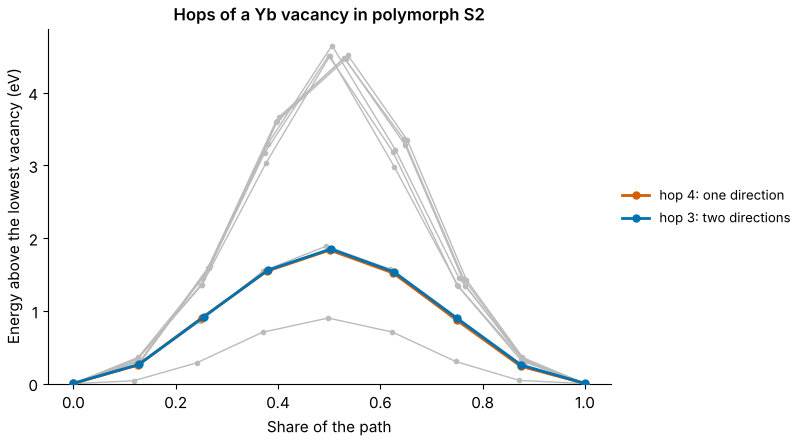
The energy along 10 hops of a Yb vacancy in polymorph S2, with a point for each image of the band. The coloured ones are those that first open a way across the crystal.

The ends also give a vacancy's energy on each kind of site. Where the lowest and highest differ, the vacancy can relax in more than one way.

| Atoms | Lowest end (eV) | Highest end (eV) |
| --- | --- | --- |
| 3 and 4 | 0.000 | 0.003 |

An easy hop may only rattle a vacancy between two sites. So the hops and their copies under the symmetry were added in order of their saddles, until they joined a site to its own image in another cell. That saddle, measured from the lowest vacancy, is the barrier to crossing the crystal.

| Crosses | Barrier (eV) | Set by hop |
| --- | --- | --- |
| along [1 1 0] | 1.835 | 4 |
| within the (0 0 1) planes | 1.850 | 3 |

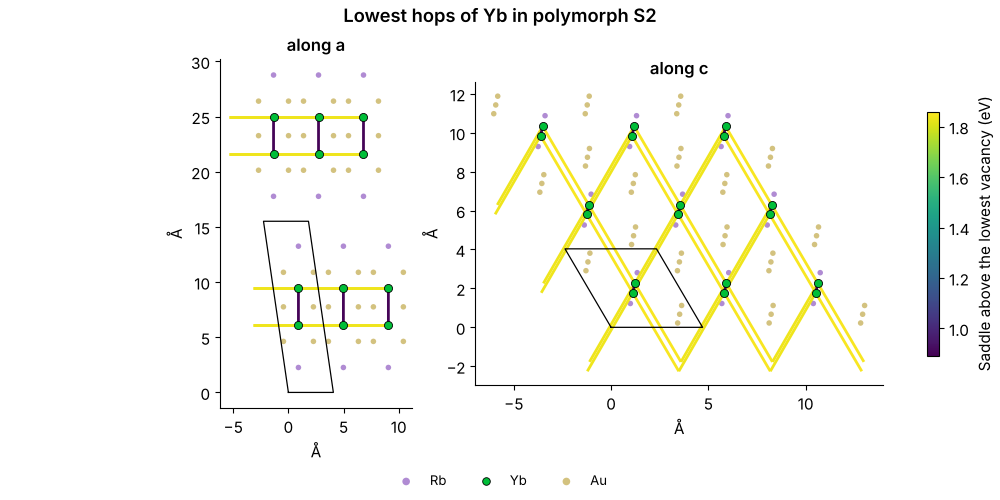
The Yb sites of polymorph S2 (outlined) and the hops between them whose saddles lie at most 1.85 eV above the lowest vacancy, drawn as straight lines and coloured by that height. They cross the crystal within the (0 0 1) planes. The black outline is the smallest cell (a, b, c = 4.70, 4.71, 15.69 Å; α, β, γ = 96°, 92°, 120°), whose axes needn't be the conventional cell's. Hops that overlap in projection may lie at different depths.

A vacancy's strain and charge reach its images, so the limiting hops were found again in 4×4×2 cells (320 sites, 16.1 Å wide). The largest of the changes in a hop's forward barrier, its backward barrier and its saddle's height above the band's lowest point is taken as the error, or 0.01 eV if it's less.

| Hop | The band's energies in the larger box (eV) | Forward and back there (eV) | In the first box (eV) |
| --- | --- | --- | --- |
| 3 | 0.000, 0.263, 0.922, 1.575, 1.880, 1.553, 0.878, 0.234, -0.002 | 1.880, 1.882 | 1.847, 1.848 |
| 4 | 0.000, 0.251, 0.892, 1.556, 1.875, 1.567, 0.911, 0.257, -0.001 | 1.875, 1.876 | 1.833, 1.835 |

A Yb vacancy crosses the crystal along [1 1 0] over 1.84 ± 0.04 eV and within the (0 0 1) planes over 1.85 ± 0.03 eV. The error is the change in the limiting hop's own barrier in a larger box,
  though a way in more directions may need an earlier row's hop too, and share its error. It leaves out any change in that hop's height above the lowest vacancy, and the potential's own error. No chain of the hops tried crosses it in the third direction.

With no vacancies put in, no diffusion of Yb through the framework was resolved in 40 ps at up to 950 K.

## Hops of an Au vacancy

Taking out one Au ion leaves a cell of charge +1, by the nominal charges, and that was given to the potential. The box was 3×4×1 cells, with 120 sites and a width of 12.2 Å. All energies are differences at one charge. In P-1 the cell's 6 Au sites are of 3 kinds, with 48 distinct hops of up to 6.5 Å. The shortest, and any others needed to join the sites, were calculated, 20 in all. A longer hop, or a way through another element's sites, can be easier, so the barriers below are upper bounds in that respect.

For each hop both ends were relaxed, and a band of seven images between them was relaxed with its highest image climbing to the saddle, until no nudged force was over 0.03 eV/Å. Each band follows, with the moving ion's fractional coordinates. Energies are measured from the lowest point of all the bands, which is the vacancy's lowest form and can lie between two sites. A band can settle on a ridge or fail to converge, so those that failed, and those within 0.25 eV of the highest crossing, were tried twice more from other starts. The lowest is kept.

Hop 1 takes the ion from the site of atom 8 in cell [−1 0 0] to that of atom 7. At the highest image its neighbours are Yb at 2.91, Yb at 2.91, Au at 3.33, Au at 3.37, Au at 3.38, Au at 3.38 Å. The tries that converged had saddles at 0.503, 0.502 and 0.502 eV.

| Path (Å) | x | y | z | Energy (eV) |
| --- | --- | --- | --- | --- |
| 0.00 | -0.078 | 0.302 | 0.701 | 0.001 |
| 0.49 | -0.035 | 0.386 | 0.705 | 0.086 |
| 0.98 | 0.021 | 0.496 | 0.707 | 0.331 |
| 1.46 | 0.080 | 0.611 | 0.708 | 0.502 |
| 1.78 | 0.118 | 0.688 | 0.708 | 0.431 |
| 2.11 | 0.156 | 0.764 | 0.707 | 0.257 |
| 2.42 | 0.189 | 0.832 | 0.705 | 0.102 |
| 2.72 | 0.217 | 0.888 | 0.703 | 0.016 |
| 3.01 | 0.231 | 0.920 | 0.701 | 0.000 |

Hop 2 takes the ion from the site of atom 6 in cell [0 −1 0] to that of atom 5. At the highest image its neighbours are Yb at 3.03, Yb at 3.03, Yb at 3.04, Yb at 3.04, Au at 3.08, Au at 3.08 Å. The tries that converged had saddles at 0.713, 0.717 and 0.710 eV.

| Path (Å) | x | y | z | Energy (eV) |
| --- | --- | --- | --- | --- |
| 0.00 | 0.217 | -0.141 | 0.500 | 0.335 |
| 0.43 | 0.254 | -0.122 | 0.500 | 0.364 |
| 0.86 | 0.323 | -0.086 | 0.501 | 0.478 |
| 1.27 | 0.407 | -0.044 | 0.502 | 0.630 |
| 1.68 | 0.502 | 0.001 | 0.502 | 0.710 |
| 2.11 | 0.602 | 0.050 | 0.501 | 0.618 |
| 2.54 | 0.688 | 0.092 | 0.501 | 0.462 |
| 2.94 | 0.753 | 0.125 | 0.500 | 0.360 |
| 3.33 | 0.783 | 0.141 | 0.500 | 0.334 |

Hop 3 takes the ion from the site of atom 8 in cell [−1 1 0] to that of atom 7. At the highest image its neighbours are Yb at 2.91, Yb at 2.91, Au at 3.33, Au at 3.35, Au at 3.40, Rb at 3.40 Å. The tries that converged had saddles at 0.507, 0.508 and 0.508 eV.

| Path (Å) | x | y | z | Energy (eV) |
| --- | --- | --- | --- | --- |
| 0.00 | -0.079 | 1.267 | 0.701 | 0.002 |
| 0.38 | -0.053 | 1.240 | 0.703 | 0.037 |
| 0.75 | -0.012 | 1.203 | 0.706 | 0.186 |
| 1.14 | 0.035 | 1.160 | 0.707 | 0.403 |
| 1.54 | 0.082 | 1.114 | 0.708 | 0.507 |
| 1.90 | 0.126 | 1.070 | 0.707 | 0.397 |
| 2.27 | 0.169 | 1.028 | 0.706 | 0.194 |
| 2.64 | 0.207 | 0.988 | 0.703 | 0.043 |
| 3.02 | 0.233 | 0.958 | 0.701 | 0.000 |

Hop 4 takes the ion from the site of atom 6 in cell [1 0 0] to that of atom 5. At the highest image its neighbours are Au at 2.72, Au at 2.73, Yb at 3.07, Yb at 3.07, Yb at 3.07, Yb at 3.07 Å. The tries that converged had saddles at 0.714, 0.602 and 0.699 eV.

| Path (Å) | x | y | z | Energy (eV) |
| --- | --- | --- | --- | --- |
| 0.00 | 1.141 | 0.782 | 0.500 | 0.335 |
| 1.00 | 1.133 | 0.766 | 0.506 | 0.347 |
| 2.00 | 1.138 | 0.775 | 0.502 | 0.066 |
| 3.00 | 1.090 | 0.680 | 0.505 | 0.256 |
| 4.02 | 1.000 | 0.501 | 0.500 | 0.602 |
| 5.05 | 0.909 | 0.319 | 0.495 | 0.253 |
| 6.06 | 0.862 | 0.224 | 0.498 | 0.066 |
| 7.08 | 0.866 | 0.233 | 0.494 | 0.350 |
| 8.09 | 0.858 | 0.215 | 0.500 | 0.335 |

Hop 5 takes the ion from the site of atom 6 in cell [1 −1 0] to that of atom 5. At the highest image its neighbours are Au at 2.87, Au at 2.88, Au at 2.88, Au at 2.89, Yb at 3.08, Yb at 3.08 Å. The tries that converged had saddles at 0.714, 0.668 and 0.714 eV.

| Path (Å) | x | y | z | Energy (eV) |
| --- | --- | --- | --- | --- |
| 0.00 | 1.141 | -0.141 | 0.500 | 0.335 |
| 1.12 | 1.129 | -0.134 | 0.494 | 0.304 |
| 2.23 | 1.129 | -0.126 | 0.501 | 0.167 |
| 3.33 | 1.079 | -0.077 | 0.500 | 0.296 |
| 4.44 | 1.000 | 0.000 | 0.500 | 0.668 |
| 5.53 | 0.922 | 0.076 | 0.500 | 0.300 |
| 6.63 | 0.871 | 0.128 | 0.501 | 0.170 |
| 7.74 | 0.866 | 0.127 | 0.494 | 0.305 |
| 8.85 | 0.856 | 0.142 | 0.500 | 0.334 |

Hop 6 takes the ion from the site of atom 10 in cell [0 1 0] to that of atom 9. At the highest image its neighbours are Yb at 2.91, Yb at 2.91, Au at 3.34, Au at 3.36, Au at 3.38, Rb at 3.40 Å. The tries that converged had saddles at 0.512, 0.511 and 0.511 eV.

| Path (Å) | x | y | z | Energy (eV) |
| --- | --- | --- | --- | --- |
| 0.00 | 0.734 | 1.043 | 0.299 | 0.001 |
| 0.38 | 0.679 | 1.014 | 0.297 | 0.039 |
| 0.74 | 0.602 | 0.975 | 0.294 | 0.183 |
| 1.12 | 0.515 | 0.931 | 0.293 | 0.392 |
| 1.50 | 0.424 | 0.885 | 0.292 | 0.511 |
| 1.87 | 0.337 | 0.843 | 0.293 | 0.419 |
| 2.24 | 0.249 | 0.801 | 0.294 | 0.210 |
| 2.62 | 0.171 | 0.763 | 0.297 | 0.049 |
| 3.00 | 0.114 | 0.735 | 0.299 | 0.001 |

Hop 7 takes the ion from the site of atom 9 in cell [0 0 0] to that of atom 6. At the highest image its neighbours are Au at 2.72, Au at 2.72, Au at 2.72, Yb at 3.00, Yb at 3.00, Yb at 3.00 Å. The tries that converged had saddles at 0.385, 0.386 and 0.386 eV.

| Path (Å) | x | y | z | Energy (eV) |
| --- | --- | --- | --- | --- |
| 0.00 | 0.088 | 0.720 | 0.296 | 0.334 |
| 0.36 | 0.095 | 0.730 | 0.312 | 0.353 |
| 0.73 | 0.103 | 0.741 | 0.333 | 0.385 |
| 1.28 | 0.115 | 0.760 | 0.366 | 0.266 |
| 1.84 | 0.128 | 0.777 | 0.397 | 0.083 |
| 2.39 | 0.138 | 0.793 | 0.425 | 0.092 |
| 2.92 | 0.150 | 0.810 | 0.455 | 0.158 |
| 3.44 | 0.160 | 0.825 | 0.483 | 0.063 |
| 3.95 | 0.169 | 0.835 | 0.503 | 0.001 |

Hop 8 takes the ion from the site of atom 10 in cell [0 0 0] to that of atom 5. At the highest image its neighbours are Au at 2.72, Au at 2.72, Au at 2.72, Yb at 3.00, Yb at 3.00, Yb at 3.00 Å. The tries that converged had saddles at 0.386, 0.386 and 0.386 eV.

| Path (Å) | x | y | z | Energy (eV) |
| --- | --- | --- | --- | --- |
| 0.00 | 0.756 | 0.054 | 0.296 | 0.334 |
| 0.36 | 0.762 | 0.063 | 0.313 | 0.354 |
| 0.73 | 0.770 | 0.074 | 0.333 | 0.386 |
| 1.28 | 0.782 | 0.092 | 0.366 | 0.265 |
| 1.84 | 0.793 | 0.109 | 0.397 | 0.084 |
| 2.39 | 0.804 | 0.124 | 0.425 | 0.093 |
| 2.92 | 0.816 | 0.141 | 0.455 | 0.159 |
| 3.44 | 0.827 | 0.157 | 0.483 | 0.063 |
| 3.96 | 0.834 | 0.169 | 0.504 | 0.001 |

Hop 9 takes the ion from the site of atom 8 in cell [−1 1 0] to that of atom 6. At the highest image its neighbours are Au at 2.62, Au at 2.69, Yb at 2.90, Yb at 2.92, Au at 3.27, Yb at 3.31 Å.

| Path (Å) | x | y | z | Energy (eV) |
| --- | --- | --- | --- | --- |
| 0.00 | -0.089 | 1.276 | 0.699 | 0.335 |
| 1.00 | -0.096 | 1.254 | 0.664 | 0.582 |
| 1.99 | -0.101 | 1.227 | 0.626 | 1.152 |
| 2.98 | -0.082 | 1.181 | 0.590 | 1.592 |
| 3.95 | -0.018 | 1.079 | 0.550 | 1.865 |
| 4.81 | 0.057 | 0.977 | 0.528 | 1.397 |
| 5.65 | 0.114 | 0.903 | 0.515 | 0.688 |
| 6.49 | 0.149 | 0.860 | 0.507 | 0.177 |
| 7.33 | 0.166 | 0.835 | 0.500 | 0.000 |

Hop 10 takes the ion from the site of atom 10 in cell [0 1 0] to that of atom 6. At the highest image its neighbours are Au at 2.62, Au at 2.69, Yb at 2.89, Yb at 2.91, Au at 3.27, Yb at 3.33 Å.

| Path (Å) | x | y | z | Energy (eV) |
| --- | --- | --- | --- | --- |
| 0.00 | 0.754 | 1.054 | 0.301 | 0.335 |
| 0.98 | 0.754 | 1.069 | 0.334 | 0.571 |
| 1.95 | 0.752 | 1.084 | 0.371 | 1.131 |
| 2.92 | 0.711 | 1.083 | 0.407 | 1.576 |
| 3.88 | 0.570 | 1.026 | 0.447 | 1.870 |
| 4.74 | 0.408 | 0.949 | 0.469 | 1.423 |
| 5.58 | 0.282 | 0.887 | 0.484 | 0.689 |
| 6.43 | 0.207 | 0.852 | 0.492 | 0.175 |
| 7.27 | 0.168 | 0.834 | 0.500 | 0.001 |

Hop 11 takes the ion from the site of atom 7 in cell [1 0 0] to that of atom 5. At the highest image its neighbours are Au at 2.59, Au at 2.63, Yb at 2.81, Yb at 2.81, Au at 3.74, Au at 3.75 Å.

| Path (Å) | x | y | z | Energy (eV) |
| --- | --- | --- | --- | --- |
| 0.00 | 1.242 | 0.942 | 0.699 | 0.335 |
| 0.71 | 1.224 | 0.908 | 0.679 | 0.443 |
| 1.43 | 1.191 | 0.845 | 0.653 | 0.849 |
| 2.18 | 1.131 | 0.730 | 0.625 | 1.596 |
| 2.92 | 1.051 | 0.574 | 0.598 | 2.137 |
| 3.66 | 0.969 | 0.416 | 0.572 | 1.572 |
| 4.40 | 0.901 | 0.289 | 0.544 | 0.667 |
| 5.14 | 0.859 | 0.213 | 0.519 | 0.155 |
| 5.90 | 0.835 | 0.169 | 0.500 | 0.001 |

Hop 12 takes the ion from the site of atom 8 in cell [−1 0 0] to that of atom 6. At the highest image its neighbours are Au at 2.59, Au at 2.63, Yb at 2.81, Yb at 2.81, Au at 3.74, Au at 3.76 Å.

| Path (Å) | x | y | z | Energy (eV) |
| --- | --- | --- | --- | --- |
| 0.00 | -0.088 | 0.280 | 0.699 | 0.335 |
| 0.73 | -0.085 | 0.292 | 0.679 | 0.444 |
| 1.46 | -0.070 | 0.327 | 0.653 | 0.854 |
| 2.20 | -0.029 | 0.414 | 0.625 | 1.614 |
| 2.94 | 0.032 | 0.541 | 0.599 | 2.140 |
| 3.68 | 0.093 | 0.670 | 0.572 | 1.556 |
| 4.42 | 0.136 | 0.763 | 0.544 | 0.658 |
| 5.17 | 0.157 | 0.810 | 0.518 | 0.147 |
| 5.91 | 0.164 | 0.831 | 0.500 | 0.000 |

Hop 13 takes the ion from the site of atom 9 in cell [0 −1 0] to that of atom 5. At the highest image its neighbours are Au at 2.60, Au at 2.63, Yb at 2.82, Yb at 2.83, Au at 3.71, Au at 3.78 Å.

| Path (Å) | x | y | z | Energy (eV) |
| --- | --- | --- | --- | --- |
| 0.00 | 0.093 | -0.275 | 0.301 | 0.334 |
| 0.71 | 0.128 | -0.252 | 0.319 | 0.448 |
| 1.42 | 0.194 | -0.211 | 0.343 | 0.859 |
| 2.13 | 0.310 | -0.148 | 0.368 | 1.608 |
| 2.85 | 0.458 | -0.064 | 0.392 | 2.099 |
| 3.61 | 0.614 | 0.025 | 0.420 | 1.530 |
| 4.38 | 0.731 | 0.095 | 0.452 | 0.660 |
| 5.15 | 0.796 | 0.139 | 0.481 | 0.149 |
| 5.93 | 0.832 | 0.166 | 0.500 | 0.000 |

Hop 14 takes the ion from the site of atom 10 in cell [−1 1 0] to that of atom 6. At the highest image its neighbours are Au at 2.62, Au at 2.68, Yb at 2.89, Yb at 2.91, Au at 3.28, Yb at 3.33 Å.

| Path (Å) | x | y | z | Energy (eV) |
| --- | --- | --- | --- | --- |
| 0.00 | -0.242 | 1.056 | 0.301 | 0.334 |
| 0.98 | -0.222 | 1.071 | 0.336 | 0.585 |
| 1.96 | -0.197 | 1.086 | 0.373 | 1.149 |
| 2.92 | -0.147 | 1.083 | 0.409 | 1.592 |
| 3.87 | -0.055 | 1.024 | 0.447 | 1.870 |
| 4.73 | 0.037 | 0.947 | 0.470 | 1.392 |
| 5.57 | 0.103 | 0.887 | 0.484 | 0.670 |
| 6.40 | 0.144 | 0.853 | 0.493 | 0.169 |
| 7.22 | 0.166 | 0.835 | 0.500 | 0.001 |

Hop 15 takes the ion from the site of atom 5 in cell [−1 0 0] to that of atom 5. At the highest image its neighbours are Au at 2.53, Yb at 2.64, Yb at 2.64, Au at 2.79, Au at 2.80, Au at 3.14 Å.

| Path (Å) | x | y | z | Energy (eV) |
| --- | --- | --- | --- | --- |
| 0.00 | -0.159 | 0.160 | 0.500 | 0.334 |
| 1.02 | -0.117 | 0.170 | 0.500 | 0.559 |
| 2.04 | 0.015 | 0.212 | 0.501 | 1.605 |
| 3.05 | 0.216 | 0.284 | 0.501 | 3.083 |
| 4.06 | 0.427 | 0.350 | 0.501 | 3.654 |
| 5.07 | 0.570 | 0.284 | 0.501 | 3.085 |
| 6.08 | 0.698 | 0.211 | 0.501 | 1.604 |
| 7.09 | 0.787 | 0.171 | 0.500 | 0.564 |
| 8.10 | 0.819 | 0.159 | 0.500 | 0.335 |

Hop 16 takes the ion from the site of atom 9 in cell [−1 0 0] to that of atom 9. At the highest image its neighbours are Au at 2.69, Yb at 2.76, Au at 2.78, Au at 2.91, Au at 2.92, Rb at 3.05 Å.

| Path (Å) | x | y | z | Energy (eV) |
| --- | --- | --- | --- | --- |
| 0.00 | -0.906 | 0.721 | 0.298 | 0.000 |
| 1.29 | -0.856 | 0.652 | 0.257 | 0.575 |
| 2.57 | -0.749 | 0.528 | 0.225 | 1.292 |
| 3.83 | -0.621 | 0.406 | 0.230 | 1.572 |
| 5.10 | -0.529 | 0.411 | 0.231 | 1.605 |
| 6.07 | -0.333 | 0.505 | 0.225 | 1.437 |
| 7.04 | -0.155 | 0.594 | 0.238 | 1.012 |
| 8.01 | 0.011 | 0.681 | 0.268 | 0.286 |
| 8.98 | 0.085 | 0.723 | 0.298 | 0.000 |

Hop 17 takes the ion from the site of atom 10 in cell [−1 0 0] to that of atom 10. At the highest image its neighbours are Au at 2.68, Yb at 2.74, Au at 2.81, Au at 2.86, Au at 2.91, Rb at 3.01 Å.

| Path (Å) | x | y | z | Energy (eV) |
| --- | --- | --- | --- | --- |
| 0.00 | -0.240 | 0.053 | 0.297 | 0.001 |
| 1.30 | -0.144 | 0.075 | 0.257 | 0.588 |
| 2.60 | 0.079 | 0.161 | 0.226 | 1.374 |
| 3.90 | 0.348 | 0.290 | 0.231 | 1.677 |
| 4.87 | 0.416 | 0.290 | 0.230 | 1.615 |
| 5.83 | 0.516 | 0.195 | 0.223 | 1.404 |
| 6.79 | 0.607 | 0.119 | 0.236 | 0.996 |
| 7.75 | 0.698 | 0.062 | 0.267 | 0.281 |
| 8.71 | 0.751 | 0.053 | 0.298 | 0.001 |

Hop 18 takes the ion from the site of atom 7 in cell [0 −1 0] to that of atom 7. At the highest image its neighbours are Au at 2.69, Yb at 2.75, Au at 2.81, Au at 2.84, Au at 2.90, Rb at 3.04 Å.

| Path (Å) | x | y | z | Energy (eV) |
| --- | --- | --- | --- | --- |
| 0.00 | 0.245 | -0.047 | 0.702 | 0.001 |
| 0.90 | 0.279 | 0.024 | 0.730 | 0.242 |
| 1.80 | 0.354 | 0.177 | 0.760 | 0.918 |
| 2.68 | 0.435 | 0.340 | 0.775 | 1.325 |
| 3.56 | 0.524 | 0.511 | 0.771 | 1.587 |
| 4.43 | 0.547 | 0.605 | 0.768 | 1.617 |
| 5.79 | 0.432 | 0.762 | 0.776 | 1.394 |
| 7.16 | 0.312 | 0.887 | 0.745 | 0.625 |
| 8.54 | 0.244 | 0.939 | 0.702 | 0.001 |

Hop 19 takes the ion from the site of atom 9 in cell [0 −1 0] to that of atom 9. At the highest image its neighbours are Au at 2.68, Au at 2.76, Yb at 2.77, Au at 3.03, Rb at 3.05, Au at 3.06 Å.

| Path (Å) | x | y | z | Energy (eV) |
| --- | --- | --- | --- | --- |
| 0.00 | 0.090 | -0.273 | 0.298 | 0.001 |
| 0.92 | 0.101 | -0.234 | 0.271 | 0.243 |
| 1.85 | 0.152 | -0.110 | 0.241 | 0.940 |
| 2.79 | 0.221 | 0.048 | 0.225 | 1.386 |
| 3.73 | 0.317 | 0.241 | 0.229 | 1.631 |
| 5.04 | 0.333 | 0.369 | 0.228 | 1.569 |
| 6.32 | 0.210 | 0.496 | 0.225 | 1.247 |
| 7.60 | 0.119 | 0.634 | 0.258 | 0.517 |
| 8.88 | 0.089 | 0.716 | 0.298 | 0.001 |

Hop 20 takes the ion from the site of atom 5 in cell [0 −1 0] to that of atom 5. At the highest image its neighbours are Au at 2.53, Yb at 2.64, Yb at 2.65, Au at 2.77, Au at 2.81, Au at 3.23 Å.

| Path (Å) | x | y | z | Energy (eV) |
| --- | --- | --- | --- | --- |
| 0.00 | 0.840 | -0.817 | 0.500 | 0.333 |
| 1.00 | 0.832 | -0.786 | 0.502 | 0.544 |
| 2.01 | 0.800 | -0.698 | 0.506 | 1.491 |
| 3.04 | 0.730 | -0.565 | 0.505 | 2.996 |
| 4.08 | 0.664 | -0.413 | 0.504 | 3.622 |
| 5.09 | 0.730 | -0.203 | 0.506 | 3.013 |
| 6.10 | 0.799 | -0.002 | 0.508 | 1.525 |
| 7.13 | 0.831 | 0.118 | 0.503 | 0.549 |
| 8.16 | 0.840 | 0.157 | 0.500 | 0.334 |

A hop's forward barrier is its saddle less its start, and its backward one the saddle less its end. The last column is the furthest that any other atom ends from where it began, which is large when the hop rearranges its surroundings.

| Hop | Length (Å) | Start (eV) | Saddle (eV) | End (eV) | Forward (eV) | Back (eV) | Steps | Others move (Å) |
| --- | --- | --- | --- | --- | --- | --- | --- | --- |
| 1 | 2.72 | 0.001 | 0.502 | 0.000 | 0.502 | 0.502 | 56 | 0.08 |
| 2 | 2.72 | 0.335 | 0.710 | 0.334 | 0.375 | 0.377 | 42 | 0.15 |
| 3 | 2.72 | 0.002 | 0.507 | 0.000 | 0.506 | 0.507 | 42 | 0.08 |
| 4 | 2.72 | 0.335 | 0.602 | 0.335 | 0.268 | 0.268 | 101 | 0.15 |
| 5 | 2.72 | 0.335 | 0.668 | 0.334 | 0.333 | 0.333 | 83 | 0.15 |
| 6 | 2.72 | 0.001 | 0.511 | 0.001 | 0.510 | 0.510 | 45 | 0.08 |
| 7 | 3.13 | 0.334 | 0.385 | 0.001 | 0.051 | 0.384 | 58 | 0.20 |
| 8 | 3.13 | 0.334 | 0.386 | 0.001 | 0.051 | 0.384 | 58 | 0.19 |
| 9 | 4.15 | 0.335 | 1.865 | 0.000 | 1.530 | 1.864 | 109 | 0.21 |
| 10 | 4.15 | 0.335 | 1.870 | 0.001 | 1.535 | 1.869 | 121 | 0.21 |
| 11 | 4.15 | 0.335 | 2.137 | 0.001 | 1.801 | 2.136 | 61 | 0.20 |
| 12 | 4.15 | 0.335 | 2.140 | 0.000 | 1.805 | 2.140 | 52 | 0.21 |
| 13 | 4.15 | 0.334 | 2.099 | 0.000 | 1.765 | 2.099 | 60 | 0.21 |
| 14 | 4.15 | 0.334 | 1.870 | 0.001 | 1.537 | 1.869 | 109 | 0.21 |
| 15 | 4.70 | 0.334 | 3.654 | 0.335 | 3.320 | 3.320 | 93 | 0.34 |
| 16 | 4.70 | 0.000 | 1.605 | 0.000 | 1.605 | 1.605 | 103 | 0.17 |
| 17 | 4.70 | 0.001 | 1.677 | 0.001 | 1.676 | 1.676 | 220 | 0.16 |
| 18 | 4.71 | 0.001 | 1.617 | 0.001 | 1.616 | 1.616 | 129 | 0.17 |
| 19 | 4.71 | 0.001 | 1.631 | 0.001 | 1.630 | 1.630 | 394 | 0.16 |
| 20 | 4.71 | 0.333 | 3.622 | 0.334 | 3.289 | 3.288 | 102 | 0.35 |

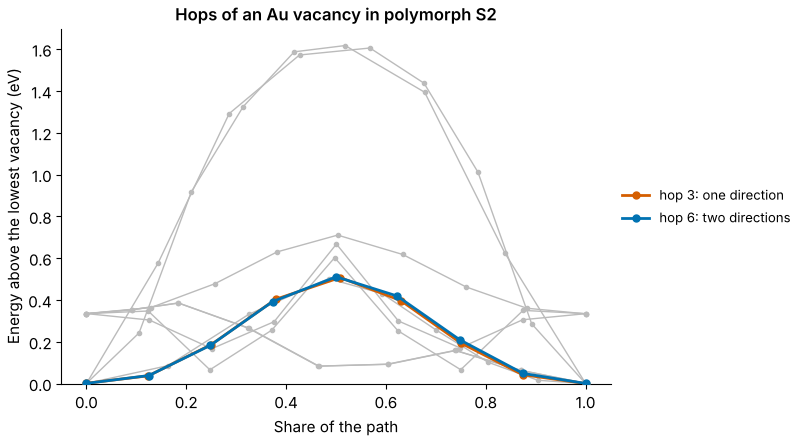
The energy along the ten lowest hops of an Au vacancy in polymorph S2, with a point for each image of the band. The coloured ones are those that first open a way across the crystal.

The ends also give a vacancy's energy on each kind of site. Where the lowest and highest differ, the vacancy can relax in more than one way.

| Atoms | Lowest end (eV) | Highest end (eV) |
| --- | --- | --- |
| 8 and 9 | 0.000 | 0.001 |
| 7 and 10 | 0.001 | 0.002 |
| 5 and 6 | 0.333 | 0.335 |

An easy hop may only rattle a vacancy between two sites. So the hops and their copies under the symmetry were added in order of their saddles, until they joined a site to its own image in another cell. That saddle, measured from the lowest vacancy, is the barrier to crossing the crystal.

| Crosses | Barrier (eV) | Set by hop |
| --- | --- | --- |
| along [0 1 0] | 0.507 | 3 |
| within the (0 0 1) planes | 0.511 | 6 |

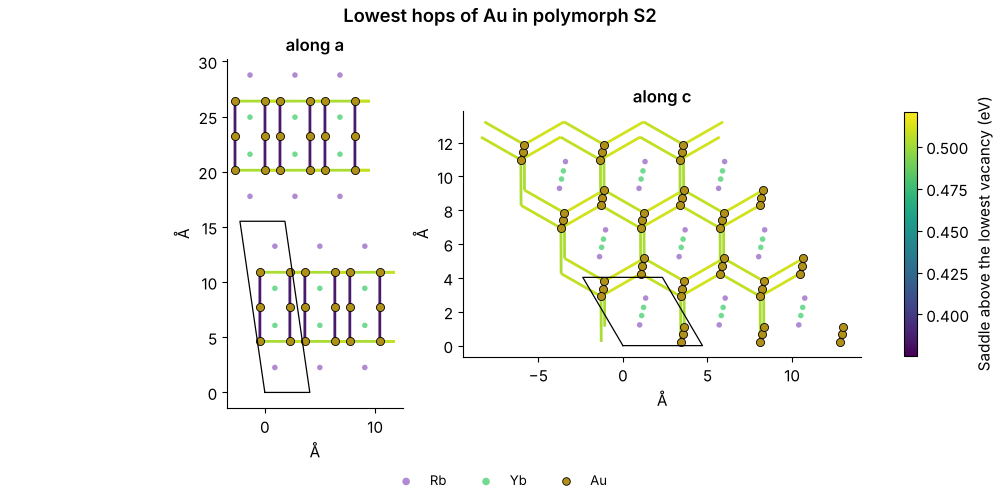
The Au sites of polymorph S2 (outlined) and the hops between them whose saddles lie at most 0.51 eV above the lowest vacancy, drawn as straight lines and coloured by that height. They cross the crystal within the (0 0 1) planes. The black outline is the smallest cell (a, b, c = 4.70, 4.71, 15.69 Å; α, β, γ = 96°, 92°, 120°), whose axes needn't be the conventional cell's. Hops that overlap in projection may lie at different depths.

A vacancy's strain and charge reach its images, so the limiting hops were found again in 4×4×2 cells (320 sites, 16.1 Å wide). The largest of the changes in a hop's forward barrier, its backward barrier and its saddle's height above the band's lowest point is taken as the error, or 0.01 eV if it's less.

| Hop | The band's energies in the larger box (eV) | Forward and back there (eV) | In the first box (eV) |
| --- | --- | --- | --- |
| 3 | 0.000, 0.029, 0.165, 0.367, 0.479, 0.376, 0.179, 0.032, 0.000 | 0.479, 0.479 | 0.506, 0.507 |
| 6 | 0.000, 0.041, 0.187, 0.379, 0.482, 0.377, 0.173, 0.034, 0.001 | 0.482, 0.481 | 0.510, 0.510 |

An Au vacancy crosses the crystal along [0 1 0] over 0.51 ± 0.03 eV and within the (0 0 1) planes over 0.51 ± 0.03 eV. The error is the change in the limiting hop's own barrier in a larger box,
  though a way in more directions may need an earlier row's hop too, and share its error. It leaves out any change in that hop's height above the lowest vacancy, and the potential's own error. No chain of the hops tried crosses it in the third direction.

With no vacancies put in, no diffusion of Au through the framework was resolved in 40 ps at up to 950 K.

The bands of polymorph S2 start from the undistorted cell, and in molecular dynamics at 300 K the atoms leave this cell's arrangement (mean order -0.06), and 320 of 320 move over 2 Å once the run has settled.

Au has a bond to Au at 6 of its 6 sites, so the cell's charge, taken from its nominal one, needn't be that of a vacancy there.


